# The orderings of Rb3SrCaCdCl9 on framework F3

The nominal charges in Rb3SrCaCdCl9 are Rb +1, Sr +2, Ca +2, Cd +2 and Cl -1. This lists ways in which its elements can be arranged on one framework, each relaxed, atoms and cell together. These energies come from a learned interatomic potential, not from DFT, and are for static structures at zero pressure.

Framework F3 was taken from state S878. In its cell of 60 atoms, Ca, Sr and Cd share sites, which gives 34650 arrangements. With the shared sites taken as alike it has space group C2/c, and 4 symmetry operations map the cell on itself. 1676 distinct ones were relaxed. A lattice cluster expansion proposed most of them, by importance sampling, but every energy is the potential's own.

The mean cell, in Å and degrees: a 7.533, b 12.879, c 19.749, α 108.9, β 79.0, γ 90.0
Its other atoms, in fractional coordinates:
Rb 0.170 0.370 0.256
Rb 0.437 0.125 0.742
Rb 0.014 0.203 0.590
Rb 0.659 0.464 0.083
Rb 0.244 0.548 0.922
Rb 0.998 0.789 0.414
Rb 0.574 0.871 0.256
Rb 0.820 0.628 0.741
Rb 0.396 0.705 0.591
Rb 0.258 0.963 0.082
Rb 0.836 0.045 0.923
Rb 0.588 0.289 0.414
Cl 0.378 0.614 0.775
Cl 0.180 0.333 0.753
Cl 0.688 0.351 0.718
Cl 0.438 0.681 0.064
Cl 0.205 0.446 0.114
Cl 0.934 0.659 0.073
Cl 0.839 0.674 0.263
Cl 0.335 0.653 0.272
Cl 0.626 0.387 0.225
Cl 0.328 0.496 0.417
Cl 0.541 0.775 0.448
Cl 0.848 0.510 0.390
Cl 0.658 0.498 0.580
Cl 0.146 0.481 0.613
Cl 0.456 0.218 0.559
Cl 0.825 0.564 0.886
Cl 0.981 0.325 0.950
Cl 0.497 0.340 0.920
Cl 0.846 0.111 0.776
Cl 0.593 0.850 0.721
Cl 0.074 0.834 0.753
Cl 0.994 0.159 0.074
Cl 0.682 0.947 0.113
Cl 0.499 0.181 0.064
Cl 0.393 0.153 0.272
Cl 0.897 0.173 0.263
Cl 0.150 0.887 0.224
Cl 0.762 0.009 0.390
Cl 0.010 0.274 0.448
Cl 0.253 0.997 0.418
Cl 0.239 0.981 0.613
Cl 0.758 0.997 0.581
Cl 0.985 0.718 0.559
Cl 0.291 0.060 0.887
Cl 0.578 0.840 0.919
Cl 0.072 0.826 0.947
The shared sites:
1 0.582 0.581 0.336
2 0.997 0.496 0.501
3 0.082 0.081 0.336
4 0.502 0.996 0.501
5 0.149 0.666 0.168
6 0.835 0.337 0.834
7 0.682 0.167 0.168
8 0.331 0.838 0.834
9 0.750 0.754 0.000
10 0.417 0.417 0.667
11 0.249 0.252 0.001
12 0.916 0.915 0.667

Each line gives the elements on the shared sites in that order, the space group before relaxing if it isn't P1, the number of arrangements that symmetry makes the same as this one, the relaxed volume in Å³/atom, and the energy in meV per atom above the lowest state of Rb3SrCaCdCl9 that the search found. These are the 100 lowest of the 1676, in no order.

Ca Sr Ca Sr Sr Cd Sr Cd Cd Ca Cd Ca, Cc, ×2, 29.56, +3.7
Ca Sr Cd Cd Sr Sr Sr Ca Ca Cd Ca Cd, ×4, 29.57, +3.8
Ca Ca Sr Ca Sr Ca Sr Sr Cd Cd Cd Cd, ×4, 29.56, +3.9
Cd Sr Cd Sr Sr Ca Sr Ca Cd Ca Cd Ca, Cc, ×2, 29.58, +3.0
Cd Sr Ca Cd Sr Ca Sr Sr Cd Ca Cd Ca, ×4, 29.58, +4.2
Sr Cd Sr Cd Cd Ca Cd Ca Sr Ca Sr Ca, Cc, ×2, 29.62, +4.2
Cd Ca Ca Ca Sr Sr Sr Sr Ca Cd Cd Cd, ×4, 29.56, +2.9
Sr Cd Sr Cd Cd Ca Cd Ca Sr Sr Ca Ca, ×4, 29.62, +4.2
Cd Sr Cd Ca Sr Cd Sr Sr Ca Ca Cd Ca, ×4, 29.58, +4.2
Ca Ca Cd Cd Sr Cd Sr Cd Ca Sr Ca Sr, ×4, 29.57, +4.1
Ca Ca Sr Cd Sr Ca Sr Sr Cd Cd Ca Cd, ×4, 29.55, +4.1
Cd Sr Cd Ca Sr Ca Sr Sr Cd Cd Ca Ca, ×4, 29.57, +3.3
Cd Ca Ca Sr Sr Ca Sr Sr Cd Cd Ca Cd, ×4, 29.57, +3.5
Ca Sr Ca Ca Sr Sr Sr Cd Cd Cd Cd Ca, ×4, 29.57, +4.1
Cd Cd Ca Ca Sr Sr Sr Sr Cd Cd Ca Ca, ×4, 29.57, +3.4
Ca Ca Cd Ca Sr Cd Sr Cd Ca Cd Sr Sr, ×4, 29.58, +4.2
Cd Sr Cd Sr Ca Sr Sr Ca Ca Ca Cd Cd, ×4, 29.61, +4.1
Cd Sr Cd Ca Sr Cd Sr Ca Ca Sr Cd Ca, ×4, 29.59, +4.2
Ca Ca Ca Cd Sr Cd Sr Cd Sr Ca Sr Cd, ×4, 29.54, +3.9
Cd Sr Cd Ca Sr Ca Sr Sr Cd Ca Cd Ca, C2, ×2, 29.59, +3.4
Ca Ca Ca Sr Sr Sr Sr Cd Cd Cd Ca Cd, ×4, 29.57, +3.9
Cd Sr Ca Cd Sr Ca Sr Sr Cd Cd Ca Ca, ×4, 29.57, +4.2
Ca Sr Cd Sr Sr Cd Sr Ca Ca Ca Cd Cd, ×4, 29.57, +3.6
Ca Sr Ca Sr Sr Ca Sr Cd Cd Cd Ca Cd, ×4, 29.56, +3.3
Ca Ca Ca Ca Sr Sr Sr Sr Cd Cd Cd Cd, Cc, ×2, 29.55, +2.5
Ca Sr Cd Sr Ca Sr Cd Sr Ca Cd Ca Cd, ×4, 29.61, +4.1
Ca Sr Cd Sr Sr Ca Sr Cd Cd Ca Ca Cd, ×4, 29.57, +3.4
Ca Ca Ca Cd Sr Sr Sr Sr Cd Cd Ca Cd, ×4, 29.55, +3.1
Ca Sr Ca Ca Sr Cd Sr Sr Cd Cd Cd Ca, ×4, 29.59, +3.8
Ca Sr Ca Sr Ca Cd Sr Sr Cd Cd Ca Cd, ×4, 29.58, +4.2
Ca Sr Cd Sr Ca Sr Sr Ca Cd Cd Ca Cd, ×4, 29.61, +3.9
Sr Cd Ca Ca Sr Sr Sr Ca Cd Cd Cd Ca, ×4, 29.56, +3.9
Cd Sr Ca Ca Sr Sr Sr Ca Cd Ca Cd Cd, ×4, 29.58, +3.5
Ca Sr Cd Ca Sr Cd Sr Sr Cd Cd Ca Ca, ×4, 29.58, +3.9
Ca Ca Ca Sr Sr Sr Sr Ca Cd Cd Cd Cd, ×4, 29.57, +3.2
Cd Ca Ca Sr Sr Sr Sr Cd Ca Cd Ca Cd, ×4, 29.57, +4.1
Cd Ca Cd Sr Sr Sr Sr Cd Ca Ca Ca Cd, ×4, 29.58, +4.1
Ca Cd Sr Cd Ca Cd Ca Cd Sr Sr Sr Ca, ×4, 29.61, +4.0
Cd Sr Cd Sr Sr Cd Sr Cd Ca Ca Ca Ca, Cc, ×2, 29.57, +3.5
Ca Sr Cd Sr Sr Cd Sr Cd Ca Ca Ca Cd, ×4, 29.56, +3.6
Cd Ca Cd Ca Sr Sr Sr Ca Cd Sr Cd Ca, ×4, 29.60, +4.2
Ca Cd Cd Cd Sr Sr Sr Sr Ca Ca Cd Ca, ×4, 29.56, +3.8
Cd Ca Cd Ca Sr Sr Sr Sr Cd Cd Ca Ca, ×4, 29.57, +3.2
Cd Ca Ca Sr Sr Sr Ca Sr Cd Ca Cd Cd, ×4, 29.60, +3.9
Cd Sr Cd Ca Sr Ca Sr Sr Ca Cd Cd Ca, ×4, 29.58, +3.6
Ca Sr Ca Ca Sr Cd Sr Sr Cd Cd Ca Cd, ×4, 29.57, +3.8
Sr Cd Sr Cd Sr Ca Sr Ca Ca Cd Cd Ca, ×4, 29.54, +4.0
Ca Ca Ca Sr Sr Sr Ca Sr Cd Cd Cd Cd, ×4, 29.59, +3.5
Ca Sr Cd Sr Sr Ca Sr Cd Cd Ca Cd Ca, ×4, 29.57, +3.5
Cd Ca Cd Sr Sr Sr Ca Sr Cd Ca Cd Ca, ×4, 29.59, +4.2
Ca Ca Ca Sr Ca Sr Sr Sr Cd Cd Cd Cd, ×4, 29.60, +3.8
Sr Cd Cd Cd Sr Ca Sr Ca Cd Ca Ca Sr, ×4, 29.58, +4.2
Cd Sr Ca Sr Sr Cd Sr Cd Ca Ca Ca Cd, ×4, 29.55, +3.5
Cd Ca Cd Sr Sr Ca Sr Cd Sr Cd Ca Ca, ×4, 29.56, +4.2
Ca Ca Sr Ca Sr Sr Sr Ca Cd Cd Cd Cd, ×4, 29.56, +3.9
Ca Cd Sr Cd Sr Ca Sr Sr Cd Ca Cd Ca, ×4, 29.57, +4.2
Ca Ca Cd Sr Ca Sr Sr Sr Cd Cd Ca Cd, ×4, 29.60, +3.9
Ca Sr Cd Sr Sr Cd Sr Ca Cd Ca Ca Cd, ×4, 29.56, +3.6
Ca Sr Cd Sr Sr Ca Sr Cd Cd Cd Ca Ca, ×4, 29.57, +3.3
Ca Cd Ca Cd Sr Sr Sr Sr Ca Cd Ca Cd, Cc, ×2, 29.54, +3.4
Ca Ca Cd Ca Sr Sr Sr Sr Cd Cd Cd Ca, ×4, 29.58, +2.9
Cd Sr Cd Cd Sr Ca Sr Sr Ca Ca Cd Ca, ×4, 29.60, +4.1
Cd Sr Cd Sr Sr Ca Sr Ca Ca Cd Cd Ca, ×4, 29.57, +3.0
Ca Sr Ca Cd Sr Sr Sr Ca Cd Cd Ca Cd, ×4, 29.57, +4.0
Ca Cd Sr Cd Sr Sr Sr Ca Ca Cd Cd Ca, ×4, 29.56, +4.1
Ca Ca Ca Sr Sr Cd Sr Cd Ca Cd Sr Cd, ×4, 29.55, +4.1
Sr Cd Ca Cd Sr Cd Sr Ca Ca Cd Ca Sr, ×4, 29.57, +4.2
Ca Cd Sr Cd Sr Ca Sr Sr Cd Cd Ca Ca, ×4, 29.56, +4.2
Cd Sr Ca Ca Sr Sr Sr Ca Cd Cd Cd Ca, ×4, 29.59, +3.6
Cd Sr Cd Ca Sr Sr Sr Ca Cd Ca Cd Ca, P-1, ×2, 29.59, +3.6
Cd Ca Cd Sr Sr Ca Sr Sr Ca Ca Cd Cd, ×4, 29.59, +3.5
Cd Sr Ca Ca Sr Sr Sr Cd Ca Cd Ca Cd, ×4, 29.56, +3.9
Ca Sr Cd Ca Sr Ca Sr Sr Cd Cd Cd Ca, ×4, 29.58, +3.4
Cd Sr Cd Ca Sr Sr Sr Ca Ca Cd Ca Cd, ×4, 29.57, +3.3
Ca Sr Cd Sr Sr Sr Ca Ca Ca Cd Cd Cd, ×4, 29.60, +3.8
Ca Sr Cd Sr Ca Sr Sr Ca Ca Cd Cd Cd, ×4, 29.60, +4.0
Ca Sr Ca Cd Ca Sr Sr Sr Ca Cd Cd Cd, ×4, 29.57, +4.2
Cd Sr Cd Sr Ca Sr Sr Ca Ca Cd Cd Ca, ×4, 29.60, +4.2
Ca Sr Ca Ca Sr Sr Sr Cd Cd Ca Cd Cd, ×4, 29.57, +4.0
Ca Ca Ca Cd Sr Sr Sr Sr Ca Cd Cd Cd, ×4, 29.55, +3.2
Cd Ca Cd Sr Sr Sr Sr Ca Ca Cd Cd Ca, ×4, 29.59, +3.5
Cd Ca Cd Cd Sr Sr Sr Sr Ca Ca Cd Ca, ×4, 29.57, +3.5
Cd Ca Cd Ca Sr Cd Sr Cd Ca Sr Ca Sr, Cc, ×2, 29.59, +4.2
Cd Sr Ca Cd Sr Ca Sr Sr Cd Ca Ca Cd, ×4, 29.58, +4.1
Cd Sr Ca Cd Sr Sr Sr Ca Ca Ca Cd Cd, ×4, 29.57, +4.0
Ca Ca Cd Ca Sr Sr Sr Sr Ca Cd Cd Cd, ×4, 29.56, +3.1
Cd Sr Cd Sr Sr Ca Sr Cd Ca Cd Ca Ca, ×4, 29.57, +3.2
Ca Sr Cd Ca Sr Sr Ca Sr Ca Cd Cd Cd, ×4, 29.60, +4.1
Cd Sr Ca Cd Sr Sr Sr Ca Ca Cd Ca Cd, ×4, 29.56, +3.8
Sr Cd Ca Cd Sr Ca Sr Sr Cd Ca Cd Ca, ×4, 29.57, +4.2
Ca Sr Cd Ca Ca Sr Sr Sr Ca Cd Cd Cd, ×4, 29.60, +3.9
Ca Sr Ca Sr Ca Ca Sr Sr Cd Cd Cd Cd, ×4, 29.59, +3.8
Cd Sr Ca Sr Ca Ca Sr Sr Cd Cd Cd Ca, ×4, 29.59, +4.2
Ca Ca Cd Sr Sr Sr Sr Cd Cd Ca Cd Ca, ×4, 29.58, +4.0
Cd Sr Ca Ca Sr Ca Sr Sr Cd Cd Ca Cd, C2, ×2, 29.57, +3.4
Ca Cd Sr Ca Sr Ca Sr Sr Ca Cd Cd Cd, ×4, 29.56, +4.2
Cd Sr Ca Ca Sr Sr Sr Ca Ca Cd Cd Cd, P-1, ×2, 29.57, +3.2
Ca Cd Ca Ca Sr Sr Sr Sr Cd Cd Cd Ca, ×4, 29.57, +3.1
Ca Cd Cd Ca Sr Sr Sr Sr Cd Ca Cd Ca, ×4, 29.57, +3.4
Cd Ca Ca Sr Sr Ca Sr Sr Cd Cd Cd Ca, ×4, 29.59, +3.7

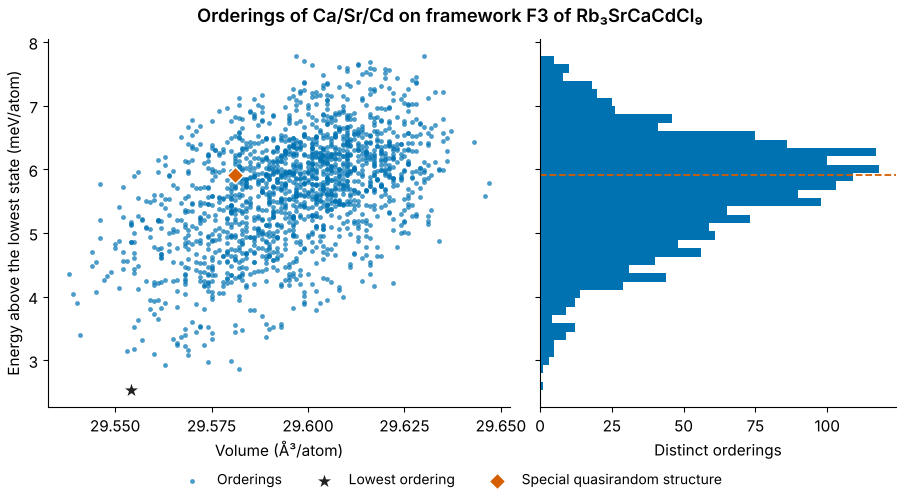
A sample of 1,676 orderings of Ca/Sr/Cd in the 60-atom cell of framework F3, weighted towards low energies, lies from +2.5 to +7.8 meV/atom once relaxed. The special quasirandom structure lies at +5.9.
